# Adsorption of small molecules: K6Rb6Tl6Hg7Au7F32, polymorph F1

The nominal charges in K6Rb6Tl6Hg7Au7F32 are K +1, Rb +1, Tl +1, Hg +1, Au +1 and F -1.

## Set-up

The slabs are cut from F1-27, the ordering of polymorph F1 that stands for the most weight at 300 K, 94%. Its indices are those of the surface energies.

The adsorption energy is E = E_both − E_slab − E_molecule, which is negative where the molecule binds. It bears on how the crystal takes to air, and on its use as a sensor or a catalyst.

The face is (001), on its best cut. It is the upper side of the (001) slab, whose other side differs and isn't searched. It is in a slab of 64 atoms whose surface cell is 6.91 by 11.21 Å at 85.5°, with one molecule in it. The sites are searched in PET-MAD, an open machine-learned potential trained on r²SCAN, with the D3 dispersion correction added. In each try the molecule is turned at random, lowered at a random place until it touches, and relaxed together with 16 of the slab's atoms. Those over 4 Å under the top are held. Water is also started split, as OH and H. A molecule counts as split if its own bonds have changed. After each try the molecule is taken away and the face relaxed again. If that lies over 0.05 eV under the clean face, the molecule has also set off a change of the face, and E_slab is the changed face's energy. A try doesn't count if it gains over 6 eV, if it only swaps an H with the slab, or if the molecule or a piece of it ends over 4.5 Å from the slab.

## The search

PET-MAD returned −254.8820 eV for the clean slab, and the following for the molecules alone.

| Molecule | Energy (eV) | Bonds (Å) |
| --- | --- | --- |
| H₂O | −15.3019 | O–H 0.96, O–H 0.96 |
| CO₂ | −24.7570 | C–O 1.16, C–O 1.16 |
| CO | −16.0395 | O–C 1.13 |
| NH₃ | −20.7768 | N–H 1.01, N–H 1.01, N–H 1.01 |

### H₂O

The contacts are the shortest distance from each of the molecule's elements to the slab, and name the molecule's atom first. The height is its mean above the face's outermost atom.

| Started | Ended | Energy (eV) | E_slab (eV) | Adsorption energy (eV) | Its bonds (Å) | Closest contacts (Å) | Height (Å) | Face's largest move (Å) | Counts |
| --- | --- | --- | --- | --- | --- | --- | --- | --- | --- |
| whole | whole | −271.1560 | −254.8820 | −0.972 | O–H 0.97, O–H 0.98 | H–F 1.66, O–F 2.64 | −0.57 | 0.14 | yes |
| whole | whole | −271.1540 | −254.8820 | −0.970 | O–H 0.97, O–H 0.98 | H–F 1.66, O–F 2.64 | −0.57 | 0.13 | yes |
| split | whole | −270.9337 | −254.8820 | −0.750 | O–H 0.96, O–H 0.99 | H–F 1.61, O–F 2.59 | −0.56 | 0.37 | yes |
| split | whole | −270.9333 | −254.8820 | −0.749 | O–H 0.96, O–H 0.99 | H–F 1.61, O–F 2.59 | −0.55 | 0.37 | yes |
| whole | whole | −270.9327 | −254.8820 | −0.749 | O–H 0.96, O–H 0.99 | H–F 1.60, O–F 2.58 | −0.59 | 0.43 | yes |
| whole | whole | −270.9307 | −254.8820 | −0.747 | O–H 0.96, O–H 0.99 | H–F 1.61, O–F 2.59 | −0.55 | 0.34 | yes |
| whole | whole | −270.9266 | −254.8820 | −0.743 | O–H 0.96, O–H 0.99 | H–F 1.63, O–F 2.61 | 0.61 | 0.47 | yes |
| whole | whole | −270.8100 | −254.8820 | −0.626 | O–H 0.96, O–H 0.99 | H–F 1.61, O–F 2.59 | 0.51 | 0.58 | yes |
| split | whole | −270.8095 | −254.8820 | −0.626 | O–H 0.96, O–H 0.99 | H–F 1.62, O–F 2.60 | 0.60 | 0.56 | yes |
| split | whole | −270.8087 | −254.8820 | −0.625 | O–H 0.96, O–H 0.98 | H–F 1.65, O–F 2.63 | 0.18 | 0.45 | yes |
| whole | whole | −270.7984 | −254.8820 | −0.614 | O–H 0.96, O–H 0.99 | H–F 1.60, O–F 2.58 | 0.62 | 1.01 | yes |
| whole | whole | −270.7859 | −254.8820 | −0.602 | O–H 0.97, O–H 0.97 | H–F 1.84, O–F 2.75 | 1.36 | 0.44 | yes |
| split | whole | −270.7367 | −254.8820 | −0.553 | O–H 0.97, O–H 0.97 | H–F 1.82, O–F 2.72 | 1.04 | 0.38 | yes |
| whole | whole | −270.7292 | −254.8820 | −0.545 | O–H 0.97, O–H 0.97 | H–F 1.86, O–F 2.72 | 0.91 | 0.44 | yes |
| split | whole | −270.7269 | −254.8820 | −0.543 | O–H 0.97, O–H 0.97 | H–F 1.83, O–F 2.70 | 1.26 | 0.52 | yes |
| split | whole | −270.7263 | −254.8820 | −0.542 | O–H 0.96, O–H 0.98 | H–F 1.68, O–F 2.61 | 1.65 | 0.19 | yes |
| split | whole | −270.7261 | −254.8820 | −0.542 | O–H 0.97, O–H 0.97 | H–F 1.86, O–F 2.73 | 1.31 | 0.32 | yes |
| whole | whole | −270.6806 | −254.8820 | −0.497 | O–H 0.96, O–H 0.98 | H–F 1.68, O–F 2.60 | 2.11 | 0.27 | yes |
| whole | whole | −270.6802 | −254.8820 | −0.496 | O–H 0.96, O–H 0.98 | H–F 1.79, O–F 2.74 | 1.60 | 0.75 | yes |
| whole | whole | −270.6737 | −254.8820 | −0.490 | O–H 0.96, O–H 0.98 | H–F 1.68, O–F 2.60 | 1.78 | 0.21 | yes |
| whole | whole | −270.6526 | −254.8820 | −0.469 | O–H 0.96, O–H 0.98 | H–F 1.69, O–F 2.62 | 1.94 | 0.31 | yes |
| whole | whole | −270.6481 | −254.8820 | −0.464 | O–H 0.96, O–H 0.98 | H–F 1.66, O–F 2.58 | 1.91 | 0.29 | yes |
| split | whole | −270.6466 | −254.8820 | −0.463 | O–H 0.96, O–H 0.98 | H–F 1.80, O–F 2.75 | 1.38 | 0.90 | yes |
| split | whole | −270.6141 | −254.8820 | −0.430 | O–H 0.96, O–H 0.98 | H–F 1.73, O–F 2.68 | 1.85 | 0.25 | yes, though still falling |
| split | split | −269.1525 | −254.8820 | 1.031 | O–H 0.96 | H–F 1.05, O–Rb 2.65 | −1.29 | 1.02 | yes |
| split | split | −268.9583 | −254.8820 | 1.226 | O–H 0.96 | H–F 1.07, O–Rb 2.60 | −0.61 | 0.77 | yes, though still falling |
| split | split | −267.2651 | −254.8820 | 2.919 | O–H 0.96 | H–F 1.53, O–Rb 2.63 | −0.25 | 0.76 | yes, though still falling |
| split | split | −265.1968 | −254.8820 | 4.987 | O–H 1.00 | H–F 2.56, O–Rb 2.77 | 0.17 | 0.59 | yes, though still falling |

### CO₂

| Started | Ended | Energy (eV) | E_slab (eV) | Adsorption energy (eV) | Its bonds (Å) | Closest contacts (Å) | Height (Å) | Face's largest move (Å) | Counts |
| --- | --- | --- | --- | --- | --- | --- | --- | --- | --- |
| whole | whole | −280.2455 | −254.8820 | −0.606 | C–O 1.16, C–O 1.16 | C–F 2.67, O–F 2.89 | 0.15 | 0.13 | yes |
| whole | whole | −280.2446 | −254.8820 | −0.606 | C–O 1.16, C–O 1.16 | C–F 2.68, O–F 2.84 | 0.18 | 0.12 | yes |
| whole | whole | −280.1479 | −254.8820 | −0.509 | C–O 1.16, C–O 1.16 | C–F 2.53, O–F 2.79 | 1.77 | 0.18 | yes |
| whole | whole | −280.1438 | −254.8820 | −0.505 | C–O 1.16, C–O 1.16 | C–F 2.57, O–F 2.82 | 1.75 | 0.16 | yes |
| whole | whole | −280.1428 | −254.8820 | −0.504 | C–O 1.16, C–O 1.16 | C–F 2.54, O–F 2.85 | 1.01 | 0.23 | yes |
| whole | whole | −280.1411 | −254.8820 | −0.502 | C–O 1.16, C–O 1.16 | C–F 2.82, O–F 2.98 | 2.01 | 0.18 | yes |
| whole | whole | −280.1390 | −254.8820 | −0.500 | C–O 1.16, C–O 1.16 | C–F 2.80, O–F 2.97 | 2.08 | 0.18 | yes |
| whole | whole | −280.1209 | −254.8820 | −0.482 | C–O 1.16, C–O 1.16 | C–F 2.52, O–F 2.79 | 1.75 | 0.17 | yes |
| whole | whole | −280.1079 | −254.8820 | −0.469 | C–O 1.16, C–O 1.16 | C–F 2.50, O–F 2.79 | 2.01 | 0.19 | yes |
| whole | whole | −280.0997 | −254.8820 | −0.461 | C–O 1.16, C–O 1.16 | C–F 2.51, O–F 2.79 | 2.04 | 0.24 | yes |
| whole | whole | −280.0816 | −254.8820 | −0.443 | C–O 1.16, C–O 1.16 | C–F 2.72, O–F 2.95 | 0.46 | 0.32 | yes |
| whole | whole | −279.9996 | −254.8820 | −0.361 | C–O 1.16, C–O 1.16 | O–Rb 3.04, C–F 3.65 | 3.33 | 0.14 | yes |
| whole | whole | −279.9900 | −254.8820 | −0.351 | C–O 1.16, C–O 1.17 | O–Rb 3.08, C–F 3.55 | 1.40 | 0.08 | yes |
| whole | whole | −279.9323 | −254.8820 | −0.293 | C–O 1.16, C–O 1.16 | O–Rb 3.19, C–Rb 3.31 | 1.00 | 0.16 | yes |

### CO

| Started | Ended | Energy (eV) | E_slab (eV) | Adsorption energy (eV) | Its bonds (Å) | Closest contacts (Å) | Height (Å) | Face's largest move (Å) | Counts |
| --- | --- | --- | --- | --- | --- | --- | --- | --- | --- |
| whole | whole | −271.1504 | −254.8820 | −0.229 | O–C 1.13 | C–F 2.84, O–F 3.17 | 2.22 | 0.14 | yes |
| whole | whole | −271.1462 | −254.8820 | −0.225 | O–C 1.13 | C–F 2.85, O–F 3.18 | 2.31 | 0.08 | yes |
| whole | whole | −271.1214 | −254.8820 | −0.200 | O–C 1.13 | C–F 2.76, O–F 3.05 | 2.10 | 0.09 | yes |
| whole | whole | −271.1126 | −254.8820 | −0.191 | O–C 1.12 | C–F 2.70, O–F 3.06 | 2.31 | 0.06 | yes |
| whole | whole | −271.0907 | −254.8820 | −0.169 | O–C 1.13 | C–F 2.74, O–F 3.06 | 0.59 | 0.25 | yes |
| whole | whole | −271.0888 | −254.8820 | −0.167 | O–C 1.12 | C–F 3.24, O–F 3.38 | 1.82 | 0.16 | yes |
| whole | whole | −271.0888 | −254.8820 | −0.167 | O–C 1.13 | C–F 2.61, O–F 2.97 | 2.20 | 0.13 | yes |
| whole | whole | −271.0854 | −254.8820 | −0.164 | O–C 1.13 | C–F 2.63, O–F 3.00 | 2.44 | 0.18 | yes |
| whole | whole | −271.0837 | −254.8820 | −0.162 | O–C 1.12 | C–F 2.72, O–F 2.99 | 0.53 | 0.06 | yes |
| whole | whole | −271.0795 | −254.8820 | −0.158 | O–C 1.13 | C–F 2.68, O–F 3.02 | 0.57 | 0.18 | yes |
| whole | whole | −271.0633 | −254.8820 | −0.142 | O–C 1.13 | C–F 2.56, O–F 2.93 | 0.56 | 0.13 | yes |
| whole | whole | −271.0126 | −254.8820 | −0.091 | O–C 1.13 | C–Rb 3.31, O–Rb 3.82 | 1.73 | 0.16 | yes, though still falling |
| whole | whole | −271.0117 | −254.8820 | −0.090 | O–C 1.13 | C–F 2.76, O–F 2.97 | 2.65 | 0.08 | yes |
| whole | whole | −271.0079 | −254.8820 | −0.086 | O–C 1.13 | O–Rb 3.34, C–F 3.65 | 3.22 | 0.19 | yes |

### NH₃

| Started | Ended | Energy (eV) | E_slab (eV) | Adsorption energy (eV) | Its bonds (Å) | Closest contacts (Å) | Height (Å) | Face's largest move (Å) | Counts |
| --- | --- | --- | --- | --- | --- | --- | --- | --- | --- |
| whole | whole | −276.3004 | −254.8820 | −0.642 | N–H 1.01, N–H 1.02, N–H 1.02 | H–F 1.92, N–F 2.94 | 0.02 | 0.13 | yes |
| whole | whole | −276.1828 | −254.8820 | −0.524 | N–H 1.01, N–H 1.01, N–H 1.02 | H–F 1.95, N–F 2.93 | −0.03 | 0.25 | yes |
| whole | whole | −276.1797 | −254.8820 | −0.521 | N–H 1.01, N–H 1.01, N–H 1.02 | H–F 2.00, N–F 2.98 | −0.01 | 0.24 | yes |
| whole | whole | −276.1795 | −254.8820 | −0.521 | N–H 1.01, N–H 1.01, N–H 1.02 | H–F 1.95, N–F 2.95 | 0.02 | 0.23 | yes |
| whole | whole | −276.1138 | −254.8820 | −0.455 | N–H 1.01, N–H 1.01, N–H 1.02 | H–F 1.90, N–F 2.92 | 0.99 | 0.27 | yes |
| whole | whole | −276.0997 | −254.8820 | −0.441 | N–H 1.01, N–H 1.01, N–H 1.02 | H–F 1.90, N–F 2.90 | 1.02 | 0.27 | yes |
| whole | whole | −276.0799 | −254.8820 | −0.421 | N–H 1.01, N–H 1.02, N–H 1.02 | H–F 2.10, N–F 2.94 | 1.88 | 0.19 | yes |
| whole | whole | −276.0564 | −254.8820 | −0.398 | N–H 1.01, N–H 1.01, N–H 1.02 | H–F 1.89, N–F 2.89 | 1.37 | 0.52 | yes |
| whole | whole | −276.0364 | −254.8820 | −0.378 | N–H 1.01, N–H 1.01, N–H 1.02 | H–F 1.97, N–F 2.90 | 2.25 | 0.22 | yes |
| whole | whole | −276.0263 | −254.8820 | −0.367 | N–H 1.01, N–H 1.01, N–H 1.02 | H–F 1.86, N–F 2.85 | 0.56 | 0.26 | yes |
| whole | whole | −276.0224 | −254.8820 | −0.364 | N–H 1.01, N–H 1.01, N–H 1.02 | H–F 2.07, N–Rb 3.02 | 2.01 | 0.76 | yes |
| whole | whole | −276.0114 | −254.8820 | −0.353 | N–H 1.01, N–H 1.01, N–H 1.02 | H–F 1.92, N–F 2.86 | 2.54 | 0.15 | yes |
| whole | whole | −275.9990 | −254.8820 | −0.340 | N–H 1.01, N–H 1.01, N–H 1.02 | H–F 2.02, N–F 2.94 | 2.43 | 0.26 | yes |
| whole | whole | −275.8389 | −254.8820 | −0.180 | N–H 1.01, N–H 1.01, N–H 1.02 | H–F 1.96, N–F 2.97 | 2.32 | 0.10 | yes |

For the most strongly bound try, H₂O, E = −271.1560 − (−254.8820) − (−15.3019) = −0.972 eV. The whole search took 10 minutes on a machine with 60 CPU cores.

## Result

| Molecule | PET-MAD (eV) | Closest contacts (Å) |
| --- | --- | --- |
| H₂O | −0.97 | H–F 1.66, O–F 2.64 |
| NH₃ | −0.64 | H–F 1.92, N–F 2.94 |
| CO₂ | −0.61 | C–F 2.67, O–F 2.89 |
| CO | −0.23 | C–F 2.84, O–F 3.17 |
| H₂O, split | 1.03 | H–F 1.05, O–Rb 2.65 |

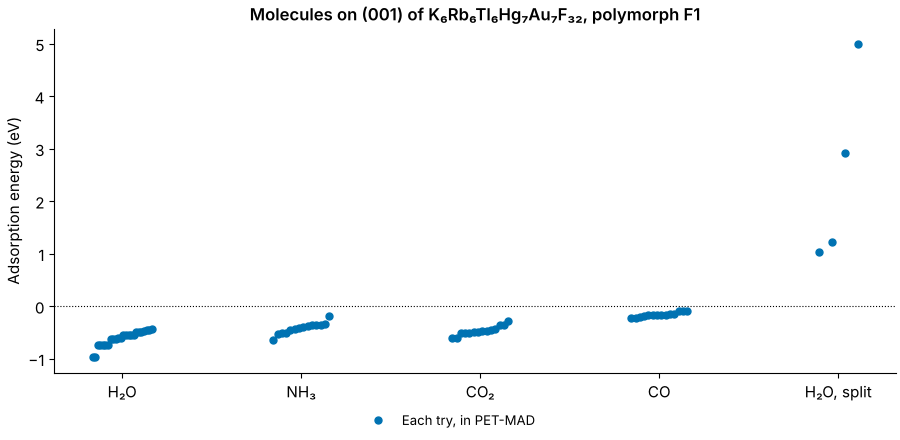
The adsorption energy at the end of each try that counts. Below zero the molecule is bound.

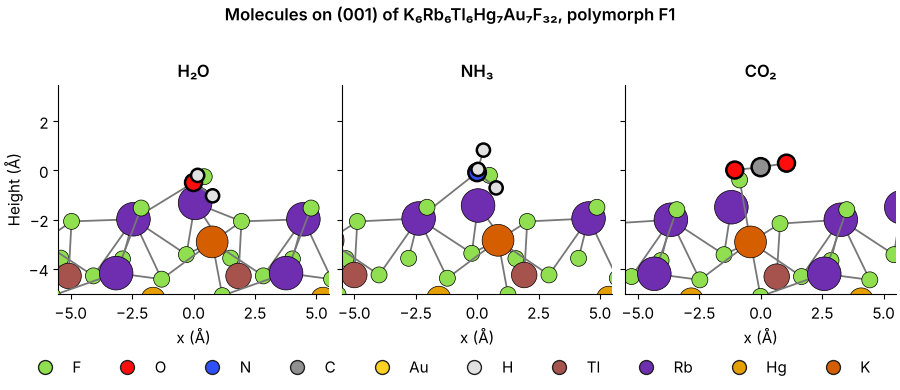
The geometries of the most strongly bound molecules in PET-MAD, seen along y, with a slice of the slab 7.2 Å deep. The molecule's atoms have heavy outlines and are drawn in front, and heights are from the face's outermost atom, which can lie outside the slice.

## Limits

These are static energies at 0 K for one molecule in each cell, with no zero-point energy or entropy. No barrier to splitting was calculated, and a search from random starts can miss the lowest site. Molecules with a spin, such as O₂, were left out, as PET-MAD has none. CO₂ was only started straight, and its lowest try stayed nearly so. Bent and bonded to the face, it might bind far more strongly. Under H₂O, split, an atom of the face moves 1.0 Å. Spin–orbit coupling is left out, though it is strong in Tl, Hg and Au. No try has a value in DFT, so these have no error bar.

## Warnings and later runs

These are from the report's output for this calculation, and apply here too.

PET-MAD usually overbinds CO₂. On other faces, DFT bound it more weakly in 95% of 257 checks, by a median of 0.15 eV, or 28%.
